# Powder patterns and thermal motion: YbUCr2Se6, polymorph F2

DFT here is VASP in r²SCAN+rVV10.

The nominal charges in YbUCr2Se6 are Yb +3, U +3, Cr +3 and Se -2.

The potential here is PET-OMat (pet-omat-s v1.0.0), an open one that learned PBE and covers these elements. It has no spin–orbit coupling, and no bar covers that. U is given a mass of 238.03, and the heat and damage of radioactive decay are left out.

A powder pattern is how a laboratory would recognise the phase. The lines' places follow from the cell by Bragg's law, λ = 2d sin θ, and their strengths from the structure factor F = Σ f·exp(−2π² g·U·g)·exp(2πi g·r), summed over the atoms. Here g is the reciprocal vector of length 1/d, r an atom's place, U its tensor of mean square displacements, and f its scattering strength. For X-rays f starts at the atomic number and falls with sin θ/λ, and for neutrons it's a fixed length, which doesn't grow with the atomic number. Both come from standard tables for neutral, natural atoms. The wavelength is set to λ = 1.5406 Å (copper Kα₁) throughout.

Polymorph F2 is an ensemble of orderings. Patterns were simulated for ordering F2-1 (Pmma, 20 atoms), ordering F2-4 (Pm, 40 atoms) and ordering F2-2 (Amm2, 10 atoms), which stand for 86%, 7% and 6% of its weight at 300 K, each for itself and for any uncalculated orderings that are assigned to it. The drawn pattern is their sum with those weights. Each is a periodic ordering, so disorder within a crystal isn't included.

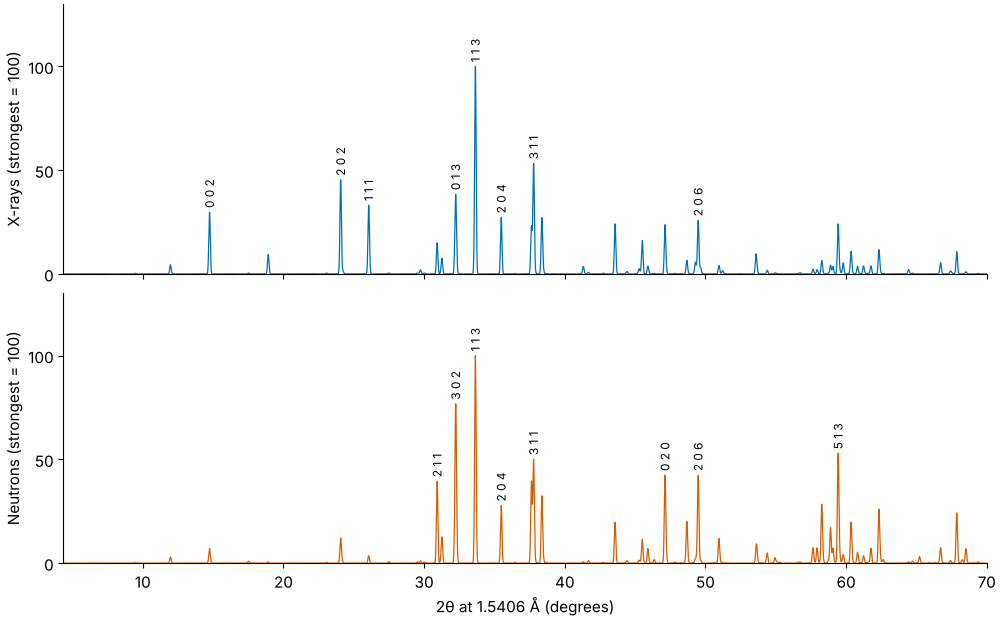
The calculated powder pattern of ordering F2-1, ordering F2-4 and ordering F2-2, added by their weights as separate crystallites, for X-rays (top) and neutrons (bottom). Lines are given a full width of 0.12°, and some strong peaks are labelled, in the conventional cell of ordering F2-1, by the reflection that adds the most at their top.

## Ordering F2-1

DFT's static cell, in Pmma, has a = 9.315, b = 3.833 and c = 12.015 Å, with α = 90.0°, β = 90.0° and γ = 90.0°. The thermal strain comes from PET-OMat's phonons in twelve strained cells. To first order it is the elastic compliance times Σ E·γ/V, where E is a mode's energy with its zero-point part, γ its Grüneisen tensor and V the volume. At 300 K that gives 0.66%, 0.55% and −0.08% along a, b and c. The cell then has a = 9.377, b = 3.854 and c = 12.006 Å, with α = 90.0°, β = 90.0° and γ = 90.0°, which is 1.1% larger in volume. The fractional coordinates are left as DFT's.

### Thermal motion

An atom of mass m has U = Σ E·e·e*/(m·ω²), averaged over the mesh's wave vectors and summed over the branches, where E is a mode's energy with its zero-point part and e the atom's part of its eigenvector. These come from PET-OMat's harmonic phonons, on a mesh of 18×8×6. A finite mesh misses a little of the longest waves' motion. At 300 K the distinct sites have the following, in Å², with B = 8π²U for the mean.

| Element and Wyckoff letter | x | y | z | Least U | Middle | Greatest | Mean U | B |
| --- | --- | --- | --- | --- | --- | --- | --- | --- |
| Cr a | 0.0000 | 0.0000 | 0.0000 | 0.0067 | 0.0076 | 0.0076 | 0.0073 | 0.58 |
| Cr d | 0.5000 | 0.5000 | 0.5000 | 0.0075 | 0.0078 | 0.0083 | 0.0079 | 0.62 |
| Se e | 0.7500 | 0.0000 | 0.0762 | 0.0056 | 0.0087 | 0.0094 | 0.0079 | 0.63 |
| Se j | 0.4499 | 0.5000 | 0.1393 | 0.0068 | 0.0071 | 0.0098 | 0.0079 | 0.62 |
| Se i | 0.5483 | 0.0000 | 0.3623 | 0.0073 | 0.0074 | 0.0086 | 0.0078 | 0.61 |
| Se f | 0.7500 | 0.5000 | 0.5769 | 0.0066 | 0.0082 | 0.0106 | 0.0085 | 0.67 |
| Yb f | 0.2500 | 0.5000 | 0.7495 | 0.0071 | 0.0096 | 0.0120 | 0.0096 | 0.76 |
| U e | 0.2500 | 0.0000 | 0.2445 | 0.0063 | 0.0081 | 0.0106 | 0.0084 | 0.66 |

| T (K) | Mean U of Cr | Mean U of Se | Mean U of Yb | Mean U of U |
| --- | --- | --- | --- | --- |
| 0 | 0.0020 | 0.0017 | 0.0014 | 0.0011 |
| 100 | 0.0031 | 0.0031 | 0.0034 | 0.0029 |
| 200 | 0.0053 | 0.0054 | 0.0064 | 0.0056 |
| 300 | 0.0076 | 0.0080 | 0.0096 | 0.0084 |
| 400 | 0.0100 | 0.0105 | 0.0127 | 0.0111 |
| 600 | 0.0148 | 0.0157 | 0.0190 | 0.0166 |
| 900 | 0.0221 | 0.0234 | 0.0285 | 0.0249 |

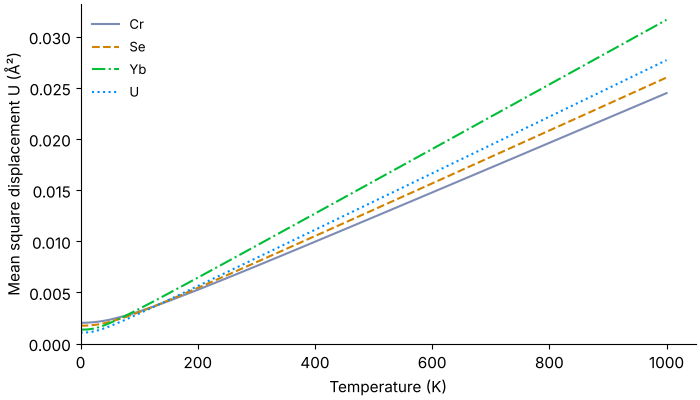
The harmonic mean square displacement along one direction in ordering F2-1, averaged over directions and over each element's atoms. What remains at 0 K is zero-point motion.

### The strongest X-ray line, worked through

For 1 1 3, d = 2.6619 Å, so 2θ = 33.64° and sin θ/λ = 0.1878 per Å. Each element's sum is over its atoms in the calculated cell of 20, and holds their phases and thermal factors.

| Element | f (electrons) | Sum, real part | Imaginary part |
| --- | --- | --- | --- |
| Cr | 18.69 | 0.001 | 0.000 |
| Se | 27.47 | −5.081 | 0.000 |
| Yb | 60.18 | −1.948 | 0.000 |
| U | 78.17 | −1.943 | 0.000 |

Adding f times each sum gives |F| = 408.7 electrons. The line's strength is |F|² times the number of equivalent reflections, 8, times the Lorentz and polarisation factor (1 + cos²2θ)/(sin²θ·cos θ) = 21.1. Neutrons have the same form without the factor 1 + cos²2θ.

### Lines

From 2θ = 3.1° to 70°, 56 distinct reflections reach 1% of the strongest for X-rays or for neutrons. Reflections that overlap are listed apart.

| h k l | d (Å) | 2θ (°) | Equivalents | X-ray F (electrons) | X-ray strength (strongest = 100) | Neutron F (fm) | Neutron strength (strongest = 100) |
| --- | --- | --- | --- | --- | --- | --- | --- |
| 1 0 1 | 7.3906 | 11.97 | 4 | 43.5 | 4.9 | 7.6 | 3.3 |
| 0 0 2 | 6.0031 | 14.74 | 2 | 187.9 | 29.6 | 19.5 | 7.1 |
| 2 0 0 | 4.6885 | 18.91 | 2 | 136.3 | 9.4 | 7.1 | 0.6 |
| 2 0 2 | 3.6953 | 24.06 | 4 | 269.6 | 44.4 | 28.7 | 11.8 |
| 1 1 1 | 3.4172 | 26.06 | 8 | 178.6 | 33.0 | 12.0 | 3.6 |
| 0 0 4 | 3.0015 | 29.74 | 2 | 102.2 | 2.0 | 15.1 | 1.1 |
| 2 1 1 | 2.8897 | 30.92 | 8 | 144.0 | 14.9 | 46.9 | 39.2 |
| 1 0 4 | 2.8588 | 31.26 | 4 | 147.9 | 7.7 | 38.1 | 12.7 |
| 0 1 3 | 2.7760 | 32.22 | 4 | 259.2 | 22.1 | 70.2 | 40.6 |
| 3 0 2 | 2.7725 | 32.26 | 4 | 250.0 | 20.5 | 73.7 | 44.6 |
| 1 1 3 | 2.6619 | 33.64 | 8 | 408.7 | 100.0 | 81.1 | 100.0 |
| 2 0 4 | 2.5280 | 35.48 | 4 | 317.2 | 26.8 | 62.9 | 27.3 |
| 2 1 3 | 2.3888 | 37.62 | 8 | 218.7 | 22.4 | 55.8 | 38.6 |
| 3 1 1 | 2.3794 | 37.78 | 8 | 340.6 | 53.9 | 64.1 | 50.5 |
| 4 0 0 | 2.3443 | 38.37 | 2 | 500.4 | 28.1 | 106.0 | 33.6 |
| 4 0 2 | 2.1838 | 41.31 | 4 | 140.8 | 3.8 | 11.8 | 0.7 |
| 3 0 4 | 2.1651 | 41.68 | 4 | 62.1 | 0.7 | 15.3 | 1.2 |
| 3 1 3 | 2.0756 | 43.57 | 8 | 266.7 | 24.0 | 45.4 | 19.7 |
| 0 1 5 | 2.0380 | 44.42 | 4 | 87.1 | 1.2 | 16.2 | 1.2 |
| 0 0 6 | 2.0010 | 45.28 | 2 | 176.0 | 2.4 | 24.8 | 1.4 |
| 1 1 5 | 1.9915 | 45.51 | 8 | 233.0 | 16.6 | 36.3 | 11.7 |
| 4 1 1 | 1.9755 | 45.90 | 8 | 113.4 | 3.9 | 29.0 | 7.3 |
| 1 0 6 | 1.9570 | 46.36 | 4 | 44.5 | 0.3 | 20.3 | 1.8 |
| 0 2 0 | 1.9270 | 47.12 | 2 | 591.6 | 24.8 | 145.8 | 44.3 |
| 2 1 5 | 1.8691 | 48.68 | 8 | 158.6 | 6.6 | 50.8 | 20.3 |
| 4 0 4 | 1.8477 | 49.28 | 4 | 207.7 | 5.5 | 23.8 | 2.2 |
| 2 0 6 | 1.8405 | 49.48 | 4 | 456.3 | 26.4 | 106.3 | 43.3 |
| 0 2 2 | 1.8348 | 49.65 | 4 | 158.5 | 3.2 | 19.1 | 1.4 |
| 4 1 3 | 1.7911 | 50.94 | 8 | 108.5 | 2.8 | 33.2 | 8.0 |
| 5 0 2 | 1.7902 | 50.97 | 4 | 113.7 | 1.5 | 35.8 | 4.7 |
| 2 2 0 | 1.7823 | 51.21 | 4 | 119.2 | 1.7 | 6.4 | 0.1 |
| 2 2 2 | 1.7086 | 53.60 | 8 | 214.7 | 9.7 | 27.9 | 5.2 |
| 3 1 5 | 1.7072 | 53.64 | 8 | 33.8 | 0.2 | 26.6 | 4.8 |
| 3 0 6 | 1.6854 | 54.39 | 4 | 129.6 | 1.7 | 38.2 | 4.8 |
| 5 1 1 | 1.6699 | 54.94 | 8 | 52.6 | 0.6 | 20.8 | 2.8 |
| 1 2 4 | 1.5978 | 57.64 | 8 | 115.9 | 2.4 | 36.3 | 7.9 |
| 5 0 4 | 1.5906 | 57.93 | 4 | 156.8 | 2.2 | 50.7 | 7.6 |
| 3 2 2 | 1.5823 | 58.26 | 8 | 195.9 | 6.7 | 70.5 | 29.3 |
| 0 1 7 | 1.5670 | 58.89 | 4 | 227.3 | 4.4 | 78.2 | 17.7 |
| 6 0 0 | 1.5628 | 59.06 | 2 | 299.8 | 3.8 | 72.1 | 7.5 |
| 5 1 3 | 1.5540 | 59.43 | 8 | 389.1 | 25.3 | 98.7 | 55.6 |
| 1 1 7 | 1.5456 | 59.79 | 8 | 183.4 | 5.5 | 27.5 | 4.3 |
| 2 2 4 | 1.5325 | 60.35 | 8 | 265.6 | 11.4 | 60.9 | 20.7 |
| 4 0 6 | 1.5221 | 60.81 | 4 | 212.5 | 3.6 | 43.3 | 5.2 |
| 6 0 2 | 1.5125 | 61.23 | 4 | 227.3 | 4.0 | 37.5 | 3.8 |
| 0 0 8 | 1.5008 | 61.76 | 2 | 324.5 | 4.0 | 74.4 | 7.5 |
| 4 2 0 | 1.4886 | 62.33 | 4 | 405.6 | 12.4 | 101.7 | 27.5 |
| 1 0 8 | 1.4819 | 62.64 | 4 | 49.6 | 0.2 | 25.7 | 1.7 |
| 4 2 2 | 1.4448 | 64.44 | 8 | 125.0 | 2.2 | 11.7 | 0.7 |
| 3 2 4 | 1.4394 | 64.71 | 8 | 50.2 | 0.3 | 14.3 | 1.0 |
| 2 0 8 | 1.4294 | 65.22 | 4 | 12.4 | 0.0 | 36.3 | 3.3 |
| 3 1 7 | 1.4009 | 66.72 | 8 | 207.8 | 5.6 | 39.7 | 7.6 |
| 0 2 6 | 1.3880 | 67.42 | 4 | 152.3 | 1.5 | 23.5 | 1.3 |
| 5 1 5 | 1.3801 | 67.86 | 8 | 296.1 | 11.0 | 72.5 | 24.8 |
| 1 2 6 | 1.3731 | 68.25 | 8 | 35.9 | 0.2 | 19.4 | 1.8 |
| 5 0 6 | 1.3685 | 68.51 | 4 | 130.8 | 1.1 | 54.9 | 7.0 |

## Ordering F2-4

DFT's static cell, in Pm, has a = 7.658, b = 9.321 and c = 11.983 Å, with α = 90.0°, β = 90.0° and γ = 90.0°. The thermal strain comes from PET-OMat's phonons in twelve strained cells. To first order it is the elastic compliance times Σ E·γ/V, where E is a mode's energy with its zero-point part, γ its Grüneisen tensor and V the volume. At 300 K that gives 0.48%, 0.56% and 0.21% along a, b and c. The cell then has a = 7.695, b = 9.373 and c = 12.008 Å, with α = 90.0°, β = 90.0° and γ = 90.0°, which is 1.3% larger in volume. The fractional coordinates are left as DFT's.

### Thermal motion

An atom of mass m has U = Σ E·e·e*/(m·ω²), averaged over the mesh's wave vectors and summed over the branches, where E is a mode's energy with its zero-point part and e the atom's part of its eigenvector. These come from PET-OMat's harmonic phonons, on a mesh of 10×8×6. A finite mesh misses a little of the longest waves' motion. At 300 K the distinct sites have the following, in Å², with B = 8π²U for the mean.

| Element and Wyckoff letter | x | y | z | Least U | Middle | Greatest | Mean U | B |
| --- | --- | --- | --- | --- | --- | --- | --- | --- |
| Cr c | 0.2504 | 0.7510 | 0.5014 | 0.0073 | 0.0078 | 0.0082 | 0.0078 | 0.61 |
| Cr c | 0.9992 | 0.2490 | 0.0004 | 0.0068 | 0.0078 | 0.0080 | 0.0075 | 0.59 |
| Cr c | 0.7499 | 0.7492 | 0.4996 | 0.0071 | 0.0075 | 0.0082 | 0.0076 | 0.60 |
| Cr c | 0.4997 | 0.2463 | 0.0011 | 0.0067 | 0.0076 | 0.0079 | 0.0074 | 0.58 |
| Se a | 0.2491 | 0.0000 | 0.4222 | 0.0061 | 0.0078 | 0.0104 | 0.0081 | 0.64 |
| Se b | 0.2489 | 0.5000 | 0.5756 | 0.0063 | 0.0082 | 0.0103 | 0.0083 | 0.65 |
| Se c | 0.0021 | 0.2987 | 0.3625 | 0.0069 | 0.0075 | 0.0089 | 0.0078 | 0.61 |
| Se c | 0.2484 | 0.2001 | 0.1381 | 0.0068 | 0.0075 | 0.0088 | 0.0077 | 0.61 |
| Se c | 0.2486 | 0.7006 | 0.8618 | 0.0068 | 0.0071 | 0.0098 | 0.0079 | 0.62 |
| Se c | 0.9997 | 0.7983 | 0.6370 | 0.0072 | 0.0075 | 0.0085 | 0.0077 | 0.61 |
| Se a | 0.9998 | 0.0000 | 0.9234 | 0.0057 | 0.0081 | 0.0098 | 0.0079 | 0.62 |
| Se b | 0.9970 | 0.5000 | 0.0762 | 0.0059 | 0.0083 | 0.0098 | 0.0080 | 0.63 |
| Se a | 0.7499 | 0.0000 | 0.4223 | 0.0060 | 0.0078 | 0.0100 | 0.0080 | 0.63 |
| Se b | 0.7476 | 0.5000 | 0.5752 | 0.0062 | 0.0080 | 0.0102 | 0.0082 | 0.64 |
| Se c | 0.4981 | 0.3002 | 0.3617 | 0.0069 | 0.0074 | 0.0096 | 0.0080 | 0.63 |
| Se c | 0.7516 | 0.2000 | 0.1392 | 0.0069 | 0.0074 | 0.0095 | 0.0079 | 0.63 |
| Se c | 0.7501 | 0.7011 | 0.8620 | 0.0069 | 0.0071 | 0.0099 | 0.0080 | 0.63 |
| Se c | 0.5002 | 0.7984 | 0.6370 | 0.0072 | 0.0075 | 0.0085 | 0.0077 | 0.61 |
| Se a | 0.4993 | 0.0000 | 0.9220 | 0.0056 | 0.0079 | 0.0097 | 0.0078 | 0.61 |
| Se b | 0.5036 | 0.5000 | 0.0753 | 0.0057 | 0.0083 | 0.0096 | 0.0079 | 0.62 |
| Yb a | 0.2490 | 0.0000 | 0.7482 | 0.0071 | 0.0094 | 0.0112 | 0.0092 | 0.73 |
| Yb a | 0.5009 | 0.0000 | 0.2458 | 0.0065 | 0.0093 | 0.0109 | 0.0089 | 0.70 |
| Yb b | 0.7497 | 0.5000 | 0.2549 | 0.0066 | 0.0095 | 0.0118 | 0.0093 | 0.73 |
| Yb a | 0.7502 | 0.0000 | 0.7485 | 0.0071 | 0.0094 | 0.0115 | 0.0094 | 0.74 |
| U b | 0.9991 | 0.5000 | 0.7540 | 0.0064 | 0.0081 | 0.0107 | 0.0084 | 0.66 |
| U a | 0.9975 | 0.0000 | 0.2466 | 0.0060 | 0.0088 | 0.0099 | 0.0082 | 0.65 |
| U b | 0.2523 | 0.5000 | 0.2495 | 0.0061 | 0.0089 | 0.0101 | 0.0083 | 0.66 |
| U b | 0.4994 | 0.5000 | 0.7557 | 0.0064 | 0.0081 | 0.0103 | 0.0083 | 0.65 |

| T (K) | Mean U of Cr | Mean U of Se | Mean U of Yb | Mean U of U |
| --- | --- | --- | --- | --- |
| 0 | 0.0020 | 0.0017 | 0.0013 | 0.0011 |
| 100 | 0.0031 | 0.0031 | 0.0033 | 0.0029 |
| 200 | 0.0053 | 0.0054 | 0.0062 | 0.0056 |
| 300 | 0.0076 | 0.0079 | 0.0092 | 0.0083 |
| 400 | 0.0100 | 0.0104 | 0.0122 | 0.0110 |
| 600 | 0.0148 | 0.0155 | 0.0183 | 0.0165 |
| 900 | 0.0220 | 0.0232 | 0.0274 | 0.0248 |

### The strongest X-ray line, worked through

For 2 1 −3, d = 2.6601 Å, so 2θ = 33.66° and sin θ/λ = 0.1880 per Å. Each element's sum is over its atoms in the calculated cell of 40, and holds their phases and thermal factors.

| Element | f (electrons) | Sum, real part | Imaginary part |
| --- | --- | --- | --- |
| Cr | 18.68 | 0.061 | −0.004 |
| Se | 27.46 | −0.083 | 10.218 |
| Yb | 60.17 | −0.047 | 3.891 |
| U | 78.16 | 0.128 | 3.899 |

Adding f times each sum gives |F| = 819.4 electrons. The line's strength is |F|² times the number of equivalent reflections, 4, times the Lorentz and polarisation factor (1 + cos²2θ)/(sin²θ·cos θ) = 21.1. Neutrons have the same form without the factor 1 + cos²2θ.

### Lines

From 2θ = 3.1° to 70°, 88 distinct reflections reach 1% of the strongest for X-rays or for neutrons. Reflections that overlap are listed apart.

| h k l | d (Å) | 2θ (°) | Equivalents | X-ray F (electrons) | X-ray strength (strongest = 100) | Neutron F (fm) | Neutron strength (strongest = 100) |
| --- | --- | --- | --- | --- | --- | --- | --- |
| 0 1 0 | 9.3731 | 9.43 | 2 | 41.5 | 1.8 | 8.2 | 1.5 |
| 0 1 1 | 7.3879 | 11.97 | 4 | 43.1 | 2.4 | 7.7 | 1.7 |
| 0 0 2 | 6.0041 | 14.74 | 2 | 372.3 | 58.0 | 38.1 | 13.5 |
| 0 1 2 | 5.0553 | 17.53 | 4 | 50.0 | 1.5 | 13.5 | 2.4 |
| 0 2 0 | 4.6866 | 18.92 | 2 | 272.8 | 18.7 | 14.1 | 1.1 |
| 0 2 2 | 3.6940 | 24.07 | 4 | 542.2 | 89.5 | 58.1 | 24.1 |
| 2 0 1 | 3.6635 | 24.28 | 2 | 89.5 | 1.2 | 8.9 | 0.3 |
| 2 1 −1 | 3.4126 | 26.09 | 4 | 357.5 | 32.8 | 24.1 | 3.5 |
| 2 1 1 | 3.4120 | 26.10 | 4 | 357.9 | 32.9 | 24.2 | 3.6 |
| 0 0 4 | 3.0020 | 29.74 | 2 | 203.8 | 4.0 | 30.8 | 2.3 |
| 2 2 −1 | 2.8866 | 30.95 | 4 | 287.8 | 14.8 | 94.6 | 39.5 |
| 2 2 1 | 2.8861 | 30.96 | 4 | 293.6 | 15.4 | 94.9 | 39.8 |
| 0 1 4 | 2.8588 | 31.26 | 4 | 293.9 | 15.1 | 77.3 | 25.9 |
| 2 0 −3 | 2.7741 | 32.24 | 2 | 521.4 | 22.2 | 139.1 | 39.6 |
| 2 0 3 | 2.7734 | 32.25 | 2 | 516.6 | 21.8 | 138.9 | 39.5 |
| 0 3 2 | 2.7713 | 32.28 | 4 | 503.0 | 41.3 | 147.2 | 88.6 |
| 2 1 −3 | 2.6601 | 33.66 | 4 | 819.4 | 100.0 | 162.6 | 100.0 |
| 2 1 3 | 2.6593 | 33.68 | 4 | 818.9 | 99.8 | 162.5 | 99.8 |
| 0 2 4 | 2.5276 | 35.49 | 4 | 637.2 | 53.9 | 126.4 | 54.9 |
| 2 2 −3 | 2.3873 | 37.65 | 4 | 431.6 | 21.7 | 111.9 | 38.6 |
| 2 2 3 | 2.3866 | 37.66 | 4 | 436.9 | 22.2 | 112.3 | 38.9 |
| 2 3 −1 | 2.3774 | 37.81 | 4 | 679.7 | 53.3 | 127.7 | 49.9 |
| 2 3 1 | 2.3771 | 37.82 | 4 | 680.8 | 53.5 | 128.1 | 50.1 |
| 0 4 0 | 2.3433 | 38.38 | 2 | 1000.1 | 55.9 | 211.9 | 66.8 |
| 0 4 2 | 2.1828 | 41.33 | 4 | 280.8 | 7.5 | 23.3 | 1.4 |
| 0 3 4 | 2.1645 | 41.69 | 4 | 132.7 | 1.6 | 33.7 | 2.9 |
| 2 3 −3 | 2.0745 | 43.59 | 4 | 530.6 | 23.7 | 89.9 | 19.2 |
| 2 3 3 | 2.0739 | 43.61 | 4 | 531.2 | 23.7 | 90.1 | 19.3 |
| 2 0 −5 | 2.0375 | 44.43 | 2 | 177.2 | 1.3 | 37.0 | 1.6 |
| 2 0 5 | 2.0370 | 44.44 | 2 | 181.8 | 1.3 | 37.4 | 1.6 |
| 0 0 6 | 2.0014 | 45.27 | 2 | 362.1 | 5.1 | 52.3 | 3.0 |
| 2 1 −5 | 1.9911 | 45.52 | 4 | 467.2 | 16.6 | 72.6 | 11.6 |
| 2 1 5 | 1.9905 | 45.54 | 4 | 466.8 | 16.6 | 72.5 | 11.6 |
| 2 4 −1 | 1.9741 | 45.93 | 4 | 225.5 | 3.8 | 58.4 | 7.4 |
| 2 4 1 | 1.9739 | 45.94 | 4 | 231.4 | 4.0 | 59.0 | 7.5 |
| 0 1 6 | 1.9572 | 46.36 | 4 | 98.3 | 0.7 | 40.1 | 3.4 |
| 4 0 0 | 1.9236 | 47.21 | 2 | 1181.7 | 49.0 | 291.4 | 87.7 |
| 2 2 −5 | 1.8686 | 48.69 | 4 | 329.8 | 7.1 | 102.5 | 20.6 |
| 2 2 5 | 1.8680 | 48.71 | 4 | 323.2 | 6.8 | 101.6 | 20.2 |
| 0 4 4 | 1.8470 | 49.30 | 4 | 415.8 | 11.0 | 47.6 | 4.4 |
| 0 2 6 | 1.8404 | 49.49 | 4 | 909.2 | 52.2 | 210.9 | 84.9 |
| 4 0 −2 | 1.8320 | 49.73 | 2 | 314.2 | 3.1 | 37.3 | 1.3 |
| 4 0 2 | 1.8318 | 49.74 | 2 | 315.1 | 3.1 | 37.7 | 1.3 |
| 2 4 −3 | 1.7902 | 50.97 | 4 | 222.3 | 2.9 | 65.7 | 7.8 |
| 2 4 3 | 1.7897 | 50.99 | 4 | 217.9 | 2.8 | 65.4 | 7.8 |
| 0 5 2 | 1.7893 | 51.00 | 4 | 229.4 | 3.1 | 72.6 | 9.6 |
| 4 2 0 | 1.7795 | 51.30 | 4 | 238.8 | 3.3 | 13.0 | 0.3 |
| 2 3 −5 | 1.7068 | 53.66 | 4 | 72.4 | 0.3 | 52.6 | 4.6 |
| 4 2 −2 | 1.7063 | 53.67 | 4 | 432.8 | 9.8 | 57.0 | 5.4 |
| 2 3 5 | 1.7062 | 53.68 | 4 | 71.9 | 0.3 | 52.8 | 4.7 |
| 4 2 2 | 1.7060 | 53.68 | 4 | 430.4 | 9.7 | 56.2 | 5.3 |
| 0 3 6 | 1.6851 | 54.40 | 4 | 259.8 | 3.4 | 79.6 | 10.3 |
| 2 5 −1 | 1.6689 | 54.98 | 4 | 105.8 | 0.6 | 41.4 | 2.8 |
| 2 5 1 | 1.6687 | 54.98 | 4 | 105.7 | 0.6 | 41.4 | 2.8 |
| 4 1 −4 | 1.5962 | 57.71 | 4 | 224.5 | 2.2 | 72.9 | 7.9 |
| 4 1 4 | 1.5958 | 57.73 | 4 | 235.6 | 2.5 | 74.1 | 8.2 |
| 0 5 4 | 1.5899 | 57.96 | 4 | 307.8 | 4.2 | 101.1 | 15.1 |
| 4 3 −2 | 1.5804 | 58.34 | 4 | 399.3 | 6.9 | 141.5 | 29.3 |
| 4 3 2 | 1.5801 | 58.35 | 4 | 388.4 | 6.5 | 140.2 | 28.7 |
| 2 0 −7 | 1.5669 | 58.89 | 2 | 448.5 | 4.3 | 157.8 | 18.0 |
| 2 0 7 | 1.5666 | 58.90 | 2 | 453.4 | 4.4 | 158.3 | 18.1 |
| 0 6 0 | 1.5622 | 59.09 | 2 | 600.0 | 7.6 | 144.5 | 15.0 |
| 2 5 −3 | 1.5533 | 59.46 | 4 | 782.0 | 25.4 | 198.7 | 56.1 |
| 2 5 3 | 1.5530 | 59.47 | 4 | 781.0 | 25.4 | 198.4 | 55.9 |
| 2 1 −7 | 1.5455 | 59.79 | 4 | 366.8 | 5.5 | 54.2 | 4.1 |
| 2 1 7 | 1.5451 | 59.81 | 4 | 367.6 | 5.5 | 54.5 | 4.2 |
| 4 2 −4 | 1.5310 | 60.42 | 4 | 533.0 | 11.4 | 122.2 | 20.7 |
| 4 2 4 | 1.5306 | 60.43 | 4 | 533.3 | 11.4 | 122.3 | 20.7 |
| 0 4 6 | 1.5217 | 60.82 | 4 | 429.6 | 7.3 | 87.6 | 10.5 |
| 0 6 2 | 1.5118 | 61.27 | 4 | 453.5 | 8.0 | 74.6 | 7.6 |
| 0 0 8 | 1.5010 | 61.75 | 2 | 658.9 | 8.3 | 151.1 | 15.3 |
| 4 4 0 | 1.4868 | 62.41 | 4 | 809.9 | 24.5 | 203.1 | 54.6 |
| 0 1 8 | 1.4821 | 62.63 | 4 | 103.5 | 0.4 | 49.3 | 3.2 |
| 4 4 −2 | 1.4433 | 64.51 | 4 | 249.8 | 2.2 | 23.3 | 0.7 |
| 4 4 2 | 1.4431 | 64.52 | 4 | 249.3 | 2.2 | 23.1 | 0.7 |
| 4 3 −4 | 1.4381 | 64.77 | 4 | 103.2 | 0.4 | 31.4 | 1.2 |
| 4 3 4 | 1.4377 | 64.80 | 4 | 112.2 | 0.4 | 31.7 | 1.3 |
| 0 2 8 | 1.4294 | 65.22 | 4 | 30.0 | 0.0 | 74.1 | 6.8 |
| 2 3 −7 | 1.4007 | 66.72 | 4 | 425.4 | 5.8 | 82.2 | 8.1 |
| 2 3 7 | 1.4003 | 66.75 | 4 | 425.0 | 5.8 | 82.2 | 8.1 |
| 4 0 −6 | 1.3871 | 67.47 | 2 | 314.0 | 1.6 | 50.0 | 1.5 |
| 4 0 6 | 1.3867 | 67.49 | 2 | 312.3 | 1.5 | 49.5 | 1.4 |
| 2 5 −5 | 1.3796 | 67.88 | 4 | 591.6 | 10.9 | 144.5 | 24.5 |
| 2 5 5 | 1.3793 | 67.90 | 4 | 591.3 | 10.9 | 144.4 | 24.5 |
| 4 1 −6 | 1.3721 | 68.30 | 4 | 84.5 | 0.2 | 38.6 | 1.7 |
| 4 1 6 | 1.3717 | 68.33 | 4 | 76.6 | 0.2 | 37.9 | 1.7 |
| 0 5 6 | 1.3680 | 68.54 | 4 | 269.9 | 2.2 | 109.6 | 13.9 |
| 0 3 8 | 1.3529 | 69.41 | 4 | 112.8 | 0.4 | 30.9 | 1.1 |

## Ordering F2-2

DFT's static cell, in Amm2, has a = 9.306, b = 3.837 and c = 11.999 Å, with α = 90.0°, β = 90.0° and γ = 90.0°. The thermal strain comes from PET-OMat's phonons in twelve strained cells. To first order it is the elastic compliance times Σ E·γ/V, where E is a mode's energy with its zero-point part, γ its Grüneisen tensor and V the volume. At 300 K that gives 0.49%, 0.49% and 0.33% along a, b and c. The cell then has a = 9.352, b = 3.856 and c = 12.040 Å, with α = 90.0°, β = 90.0° and γ = 90.0°, which is 1.3% larger in volume. The fractional coordinates are left as DFT's.

### Thermal motion

An atom of mass m has U = Σ E·e·e*/(m·ω²), averaged over the mesh's wave vectors and summed over the branches, where E is a mode's energy with its zero-point part and e the atom's part of its eigenvector. These come from PET-OMat's harmonic phonons, on a mesh of 20×12×8. A finite mesh misses a little of the longest waves' motion. At 300 K the distinct sites have the following, in Å², with B = 8π²U for the mean.

| Element and Wyckoff letter | x | y | z | Least U | Middle | Greatest | Mean U | B |
| --- | --- | --- | --- | --- | --- | --- | --- | --- |
| Cr c | 0.2475 | 0.5000 | 0.4996 | 0.0070 | 0.0075 | 0.0079 | 0.0075 | 0.59 |
| Se a | 0.0000 | 0.0000 | 0.0787 | 0.0058 | 0.0079 | 0.0098 | 0.0079 | 0.62 |
| Se b | 0.5000 | 0.5000 | 0.4251 | 0.0062 | 0.0083 | 0.0098 | 0.0081 | 0.64 |
| Se c | 0.6989 | 0.5000 | 0.1390 | 0.0068 | 0.0071 | 0.0099 | 0.0079 | 0.63 |
| Se c | 0.7978 | 0.0000 | 0.3628 | 0.0072 | 0.0074 | 0.0085 | 0.0077 | 0.61 |
| Yb a | 0.0000 | 0.5000 | 0.2529 | 0.0070 | 0.0095 | 0.0111 | 0.0092 | 0.73 |
| U b | 0.5000 | 0.0000 | 0.2468 | 0.0064 | 0.0083 | 0.0101 | 0.0083 | 0.65 |

| T (K) | Mean U of Cr | Mean U of Se | Mean U of Yb | Mean U of U |
| --- | --- | --- | --- | --- |
| 0 | 0.0020 | 0.0017 | 0.0013 | 0.0011 |
| 100 | 0.0031 | 0.0030 | 0.0033 | 0.0029 |
| 200 | 0.0052 | 0.0054 | 0.0062 | 0.0056 |
| 300 | 0.0075 | 0.0079 | 0.0092 | 0.0083 |
| 400 | 0.0098 | 0.0104 | 0.0122 | 0.0110 |
| 600 | 0.0146 | 0.0155 | 0.0183 | 0.0164 |
| 900 | 0.0218 | 0.0231 | 0.0274 | 0.0246 |

### The strongest X-ray line, worked through

For 1 1 3, d = 2.6648 Å, so 2θ = 33.60° and sin θ/λ = 0.1876 per Å. Each element's sum is over its atoms in the calculated cell of 10, and holds their phases and thermal factors.

| Element | f (electrons) | Sum, real part | Imaginary part |
| --- | --- | --- | --- |
| Cr | 18.69 | 0.031 | −0.001 |
| Se | 27.48 | −0.112 | 2.553 |
| Yb | 60.19 | −0.054 | 0.974 |
| U | 78.19 | 0.059 | 0.976 |

Adding f times each sum gives |F| = 205.0 electrons. The line's strength is |F|² times the number of equivalent reflections, 8, times the Lorentz and polarisation factor (1 + cos²2θ)/(sin²θ·cos θ) = 21.2. Neutrons have the same form without the factor 1 + cos²2θ.

### Lines

From 2θ = 3.1° to 70°, 58 distinct reflections reach 1% of the strongest for X-rays or for neutrons. Reflections that overlap are listed apart.

| h k l | d (Å) | 2θ (°) | Equivalents | X-ray F (electrons) | X-ray strength (strongest = 100) | Neutron F (fm) | Neutron strength (strongest = 100) |
| --- | --- | --- | --- | --- | --- | --- | --- |
| 1 0 0 | 9.3516 | 9.45 | 2 | 22.0 | 4.0 | 3.8 | 2.6 |
| 0 0 2 | 6.0198 | 14.70 | 2 | 93.6 | 29.3 | 9.6 | 6.9 |
| 1 0 2 | 5.0599 | 17.51 | 4 | 21.7 | 2.2 | 4.8 | 2.5 |
| 2 0 0 | 4.6758 | 18.96 | 2 | 68.4 | 9.3 | 3.6 | 0.6 |
| 2 0 2 | 3.6913 | 24.09 | 4 | 135.7 | 44.5 | 14.5 | 12.0 |
| 0 1 1 | 3.6722 | 24.22 | 4 | 27.1 | 1.8 | 4.1 | 0.9 |
| 1 1 1 | 3.4179 | 26.05 | 8 | 89.2 | 32.6 | 6.0 | 3.5 |
| 0 0 4 | 3.0099 | 29.66 | 2 | 51.2 | 2.0 | 7.7 | 1.1 |
| 2 1 1 | 2.8877 | 30.94 | 8 | 74.1 | 15.6 | 23.9 | 40.2 |
| 1 0 4 | 2.8645 | 31.20 | 4 | 75.2 | 7.9 | 19.5 | 13.3 |
| 0 1 3 | 2.7805 | 32.17 | 4 | 130.6 | 22.3 | 35.0 | 40.1 |
| 3 0 2 | 2.7672 | 32.33 | 4 | 126.5 | 20.7 | 37.1 | 44.8 |
| 1 1 3 | 2.6648 | 33.60 | 8 | 205.0 | 100.0 | 40.7 | 100.0 |
| 2 0 4 | 2.5300 | 35.45 | 4 | 159.0 | 26.7 | 31.5 | 27.1 |
| 2 1 3 | 2.3893 | 37.62 | 8 | 110.1 | 22.5 | 28.2 | 39.1 |
| 3 1 1 | 2.3762 | 37.83 | 8 | 170.2 | 53.2 | 32.0 | 49.9 |
| 4 0 0 | 2.3379 | 38.48 | 2 | 249.3 | 27.5 | 52.8 | 32.9 |
| 4 0 2 | 2.1787 | 41.41 | 4 | 70.5 | 3.7 | 6.0 | 0.7 |
| 3 0 4 | 2.1644 | 41.70 | 4 | 37.7 | 1.1 | 8.4 | 1.5 |
| 3 1 3 | 2.0744 | 43.60 | 8 | 133.0 | 23.7 | 22.6 | 19.2 |
| 0 1 5 | 2.0424 | 44.32 | 4 | 46.1 | 1.4 | 9.7 | 1.7 |
| 0 0 6 | 2.0066 | 45.15 | 2 | 90.6 | 2.5 | 13.0 | 1.5 |
| 1 1 5 | 1.9951 | 45.42 | 8 | 117.7 | 16.9 | 18.3 | 11.8 |
| 4 1 1 | 1.9720 | 45.99 | 8 | 60.0 | 4.3 | 14.9 | 7.6 |
| 1 0 6 | 1.9616 | 46.24 | 4 | 27.3 | 0.4 | 10.6 | 1.9 |
| 0 2 0 | 1.9280 | 47.10 | 2 | 295.9 | 24.6 | 72.9 | 43.9 |
| 2 1 5 | 1.8712 | 48.62 | 8 | 82.7 | 7.1 | 25.8 | 20.8 |
| 4 0 4 | 1.8456 | 49.34 | 4 | 104.3 | 5.5 | 12.0 | 2.2 |
| 2 0 6 | 1.8434 | 49.40 | 4 | 228.4 | 26.3 | 53.0 | 42.8 |
| 0 2 2 | 1.8361 | 49.61 | 4 | 79.0 | 3.1 | 9.5 | 1.4 |
| 4 1 3 | 1.7890 | 51.01 | 8 | 55.6 | 2.9 | 16.8 | 8.1 |
| 5 0 2 | 1.7857 | 51.11 | 4 | 59.3 | 1.6 | 18.3 | 4.8 |
| 2 2 0 | 1.7824 | 51.21 | 4 | 59.8 | 1.7 | 3.3 | 0.2 |
| 2 2 2 | 1.7089 | 53.58 | 8 | 108.0 | 9.8 | 14.1 | 5.3 |
| 3 1 5 | 1.7079 | 53.62 | 8 | 19.1 | 0.3 | 13.2 | 4.6 |
| 3 0 6 | 1.6866 | 54.35 | 4 | 66.9 | 1.8 | 20.1 | 5.3 |
| 5 1 1 | 1.6665 | 55.06 | 8 | 26.4 | 0.6 | 10.4 | 2.7 |
| 1 2 4 | 1.5995 | 57.58 | 8 | 59.2 | 2.5 | 18.6 | 8.3 |
| 5 0 4 | 1.5880 | 58.03 | 4 | 78.2 | 2.1 | 25.5 | 7.6 |
| 3 2 2 | 1.5819 | 58.28 | 8 | 99.4 | 6.8 | 35.6 | 29.6 |
| 0 1 7 | 1.5708 | 58.73 | 4 | 114.4 | 4.5 | 39.4 | 17.9 |
| 6 0 0 | 1.5586 | 59.24 | 2 | 150.5 | 3.8 | 36.3 | 7.5 |
| 5 1 3 | 1.5515 | 59.53 | 8 | 195.2 | 25.1 | 49.6 | 55.5 |
| 1 1 7 | 1.5489 | 59.65 | 8 | 92.3 | 5.6 | 13.6 | 4.2 |
| 2 2 4 | 1.5335 | 60.31 | 8 | 133.1 | 11.4 | 30.4 | 20.5 |
| 4 0 6 | 1.5221 | 60.81 | 4 | 108.0 | 3.7 | 22.0 | 5.3 |
| 6 0 2 | 1.5086 | 61.41 | 4 | 113.8 | 4.0 | 18.8 | 3.8 |
| 0 0 8 | 1.5049 | 61.57 | 2 | 165.8 | 4.2 | 38.0 | 7.7 |
| 4 2 0 | 1.4875 | 62.38 | 4 | 202.2 | 12.2 | 50.7 | 27.1 |
| 1 0 8 | 1.4856 | 62.46 | 4 | 28.5 | 0.2 | 13.2 | 1.8 |
| 4 2 2 | 1.4439 | 64.48 | 8 | 62.5 | 2.2 | 5.9 | 0.7 |
| 3 2 4 | 1.4397 | 64.70 | 8 | 31.3 | 0.5 | 7.9 | 1.3 |
| 2 0 8 | 1.4322 | 65.07 | 4 | 8.7 | 0.0 | 18.1 | 3.3 |
| 3 1 7 | 1.4023 | 66.64 | 8 | 106.0 | 5.8 | 20.3 | 7.9 |
| 0 2 6 | 1.3903 | 67.29 | 4 | 78.3 | 1.5 | 12.4 | 1.4 |
| 5 1 5 | 1.3789 | 67.92 | 8 | 148.5 | 10.9 | 36.3 | 24.6 |
| 1 2 6 | 1.3750 | 68.14 | 8 | 23.0 | 0.3 | 10.2 | 1.9 |
| 5 0 6 | 1.3676 | 68.56 | 4 | 67.8 | 1.1 | 27.4 | 6.9 |

## Limits

As a test, six supercells were drawn from the harmonic phonons' own distribution of displacements, with zero-point motion. This is the rms force that the harmonic constants miss in them, as a share of the whole, at the first of 100, 300 and 600 K where it passes 40%. A large share need not shift an element's mean frequency much.

| T (K) | All atoms of ordering F2-4 | Cr | Se | Yb | U |
| --- | --- | --- | --- | --- | --- |
| 600 | 35% | 35% | 35% | 40% | 34% |

Texture, absorption, anomalous scattering and diffuse scattering are left out. Each ordering is periodic, so lines that come only from its order would be weaker, broader or absent in a disordered sample. The neutron pattern is the nuclei's alone, with no magnetic lines. As relaxed in the potential, ordering F2-1 has only the symmetry P1 within the tolerance used, so tensors' entries that DFT's Pmma forbids, and small differences between its equal sites, shouldn't be trusted. This potential isn't exactly invariant under rotation, so that need not be a real distortion. As relaxed in the potential, ordering F2-4 has only the symmetry P1 within the tolerance used, so tensors' entries that DFT's Pm forbids, and small differences between its equal sites, shouldn't be trusted. This potential isn't exactly invariant under rotation, so that need not be a real distortion. As relaxed in the potential, ordering F2-2 has only the symmetry P1 within the tolerance used, so tensors' entries that DFT's Amm2 forbids, and small differences between its equal sites, shouldn't be trusted. This potential isn't exactly invariant under rotation, so that need not be a real distortion. For Yb in ordering F2-4 40% of the rms force isn't harmonic at 600 K, so that element's motion is rough from there. No separate long-range electric term is added to the phonons, so the splitting of longitudinal from transverse optical modes is missing at Γ and rough near it.


DFT did not finish relaxing ordering F2-1, so its peaks' angles, and their shifts in PET-OMat's cell, are for a cell that isn't at
  DFT's minimum.